# Work function: BaZn3Au5, polymorph S248

The slabs' levels are VASP's, in r²SCAN+rVV10.

BaZn3Au5 is treated as an alloy, with no charges.

## Set-up

The slabs are cut from polymorph S248, as DFT relaxed it. The slabs are those of the surface energies, with the same indices.

As it is calculated here, without spin or U, the crystal is a metal, so it has a work function and no band edges. That is the energy from the Fermi level to the vacuum just outside a face.

## The (100) face

The slab has 54 atoms in 3 repeats of the crystal, and as cut is 15.8 Å thick. No thicker one was run in DFT.

This is VASP's electrostatic energy of an electron, averaged over planes, on the slab's own zero. Each pair is a height above the slab's middle in Å and the energy in eV.

```
−15.28 5.817; −14.78 5.817; −14.28 5.817; −13.78 5.817; −13.28 5.818; −12.78 5.818; −12.28 5.818; −11.78 5.818; −11.28 5.817; −10.78 5.815; −10.28 5.808; −9.78 5.782; −9.28 5.690; −8.78 5.345; −8.28 3.998; −7.78 0.604; −7.28 −4.359; −6.78 −8.084; −6.28 −7.580; −5.78 −4.751; −5.28 −2.635; −4.78 −2.498; −4.28 −4.357; −3.78 −7.774; −3.28 −7.834; −2.78 −4.612; −2.28 −2.587; −1.78 −2.286; −1.28 −4.123; −0.78 −7.659; −0.28 −7.646; 0.22 −3.807; 0.72 −1.926; 1.22 −4.185; 1.72 −7.826; 2.22 −7.432; 2.72 −4.282; 3.22 −2.883; 3.72 −2.936; 4.22 −4.502; 4.72 −6.849; 5.22 −6.582; 5.72 −3.865; 6.22 −2.632; 6.72 −5.828; 7.22 −9.096; 7.72 −5.808; 8.22 0.346; 8.72 3.653; 9.22 4.621; 9.72 4.862; 10.22 4.929; 10.72 4.948; 11.22 4.953; 11.72 4.954; 12.22 4.953; 12.72 4.951; 13.22 4.950; 13.72 4.949; 14.22 4.948; 14.72 4.948; 15.22 4.948
```

The vacuum level, read 1.5 Å from the cell's edge, is 5.817 eV below the slab and 4.948 above it. It changes by 0.001 eV over the next 0.7 Å inward.

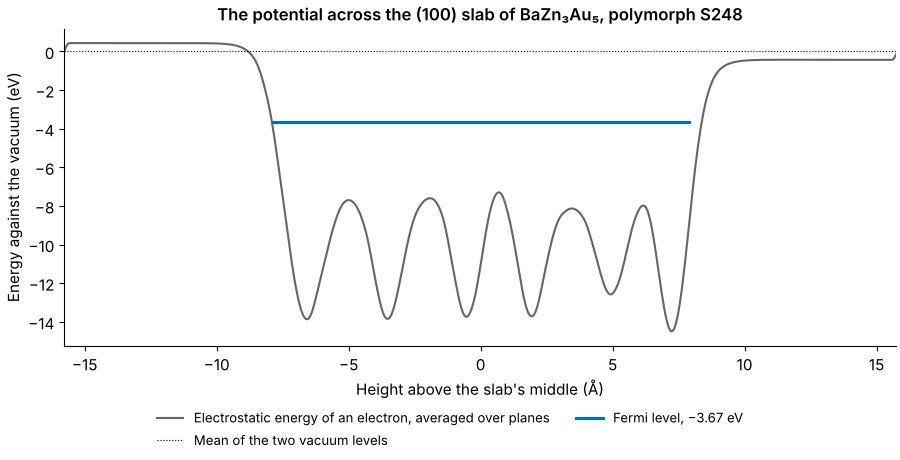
The potential across the (100) slab in r²SCAN+rVV10, with its Fermi level. The step at the cell's edge is the dipole correction.

At each point of the relaxation the driver returned the mean vacuum level and the Fermi level, in eV.

| Point | Vacuum | Fermi level | Difference |
| --- | --- | --- | --- |
| 1 | 5.358 | 1.722 | 3.636 |
| 2 | 5.383 | 1.713 | 3.670 |

```
 E-fermi :   1.7134     XC(G=0):  -6.9284     alpha+bet : -5.7221
```

The slab's Fermi level is 1.713 eV, so its work function is 4.10 and 3.24 eV below and above.

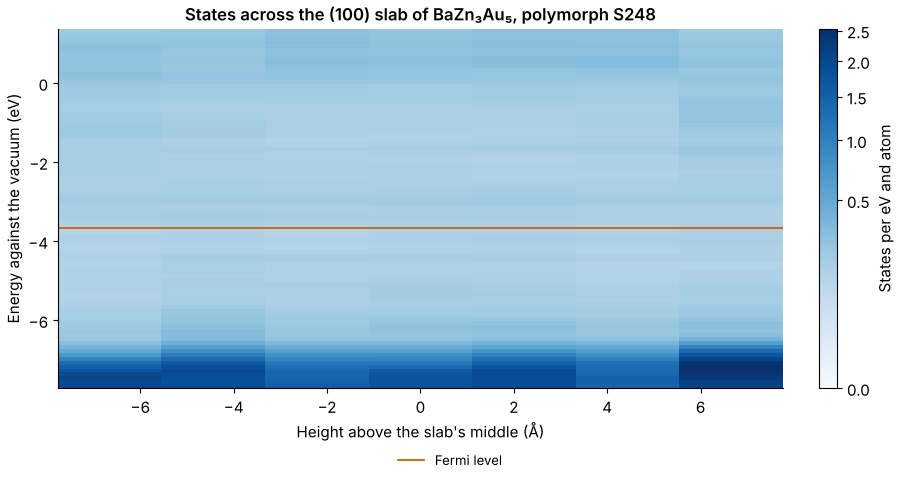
The density of states in slices across the (100) slab in r²SCAN+rVV10, counting only what lies within the atoms' spheres, with each atom shared between its two nearest slices. It comes from a 5×4×1 mesh with each level broadened by a Gaussian of 0.1 eV, so edges are blurred and a wide band can show false dips. The colour scale is stretched at its low end, so that faint states show.

## The (011) face

The slab has 54 atoms in 3 repeats of the crystal, and as cut is 17.3 Å thick. No thicker one was run in DFT.

This is VASP's electrostatic energy of an electron, averaged over planes, on the slab's own zero. Each pair is a height above the slab's middle in Å and the energy in eV.

```
−16.06 5.521; −15.56 5.521; −15.06 5.521; −14.56 5.521; −14.06 5.521; −13.56 5.522; −13.06 5.522; −12.56 5.521; −12.06 5.519; −11.56 5.510; −11.06 5.483; −10.56 5.397; −10.06 5.108; −9.56 4.076; −9.06 0.924; −8.56 −4.715; −8.06 −9.831; −7.56 −8.179; −7.06 −1.843; −6.56 −0.079; −6.06 −4.458; −5.56 −8.015; −5.06 −6.635; −4.56 −6.313; −4.06 −6.121; −3.56 −2.095; −3.06 −0.010; −2.56 −3.742; −2.06 −8.673; −1.56 −8.443; −1.06 −3.260; −0.56 −0.024; −0.06 −2.646; 0.44 −6.851; 0.94 −6.977; 1.44 −6.430; 1.94 −6.788; 2.44 −3.460; 2.94 0.036; 3.44 −2.113; 3.94 −7.673; 4.44 −9.144; 4.94 −4.986; 5.44 −0.689; 5.94 −1.439; 6.44 −5.277; 6.94 −7.324; 7.44 −8.174; 7.94 −7.650; 8.44 −3.074; 8.94 2.203; 9.44 5.069; 9.94 6.003; 10.44 6.257; 10.94 6.329; 11.44 6.349; 11.94 6.354; 12.44 6.356; 12.94 6.356; 13.44 6.356; 13.94 6.356; 14.44 6.355; 14.94 6.355; 15.44 6.355; 15.94 6.355
```

The vacuum level, read 1.5 Å from the cell's edge, is 5.521 eV below the slab and 6.355 above it. It changes by 0.000 eV over the next 0.7 Å inward.

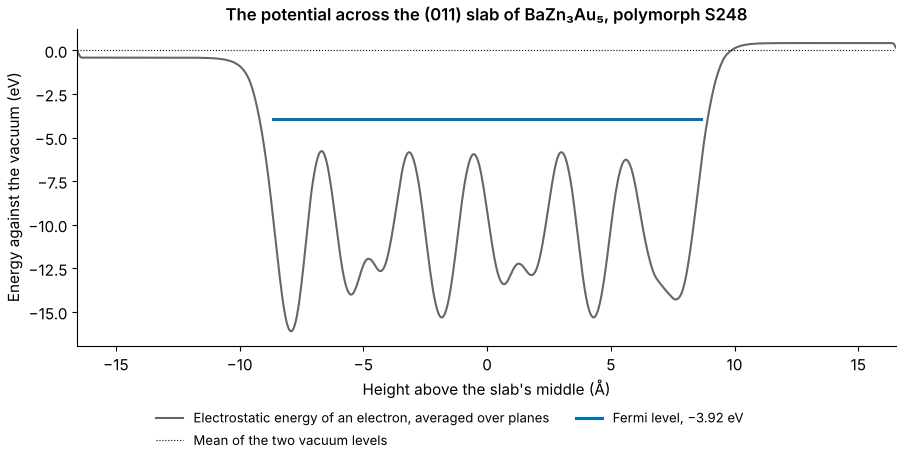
The potential across the (011) slab in r²SCAN+rVV10, with its Fermi level. The step at the cell's edge is the dipole correction.

At each point of the relaxation the driver returned the mean vacuum level and the Fermi level, in eV.

| Point | Vacuum | Fermi level | Difference |
| --- | --- | --- | --- |
| 1 | 5.940 | 2.013 | 3.927 |
| 2 | 5.938 | 2.015 | 3.923 |

```
 E-fermi :   2.0148     XC(G=0):  -7.3568     alpha+bet : -6.1457
```

The slab's Fermi level is 2.015 eV, so its work function is 3.51 and 4.34 eV below and above.

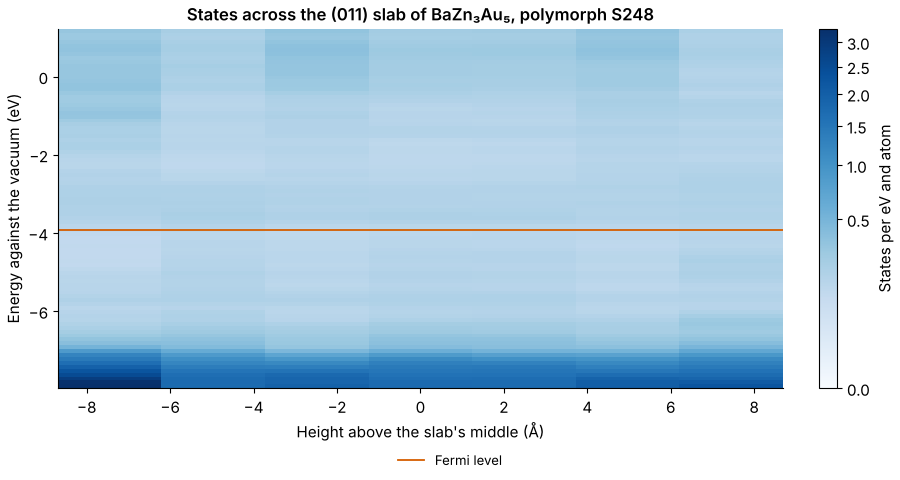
The density of states in slices across the (011) slab in r²SCAN+rVV10, counting only what lies within the atoms' spheres, with each atom shared between its two nearest slices. It comes from a 6×3×1 mesh with each level broadened by a Gaussian of 0.1 eV, so edges are blurred and a wide band can show false dips. The colour scale is stretched at its low end, so that faint states show.

To test the mesh, the starting geometry of (100) is run on 5×4×1 and on 6×5×1. The Fermi level and the planar averages, on each in turn:

```
 E-fermi :   1.7224     XC(G=0):  -6.9235     alpha+bet : -5.7217

−14.28 5.831; −12.78 5.836; −11.28 5.841; −9.78 5.809; −8.28 3.723; −6.78 −7.891; −5.28 −2.782; −3.78 −7.446; −2.28 −2.642; −0.78 −7.652; 0.72 −1.918; 2.22 −7.402; 3.72 −2.947; 5.22 −6.464; 6.72 −5.833; 8.22 0.291; 9.72 4.804; 11.22 4.896; 12.72 4.891; 14.22 4.885

 E-fermi :   1.7225     XC(G=0):  -6.9521     alpha+bet : -5.7218

−14.28 5.841; −12.78 5.840; −11.28 5.840; −9.78 5.803; −8.28 3.714; −6.78 −7.898; −5.28 −2.789; −3.78 −7.451; −2.28 −2.642; −0.78 −7.655; 0.72 −1.919; 2.22 −7.405; 3.72 −2.952; 5.22 −6.474; 6.72 −5.848; 8.22 0.282; 9.72 4.800; 11.22 4.902; 12.72 4.910; 14.22 4.913
```

The work function is 5.358 − (1.722) = 3.636 eV on the first, and 5.377 − (1.723) = 3.654 on the second.

## Result and limits

In r²SCAN+rVV10 the work function is 4.10 and 3.24 eV on the two sides of (100) and 3.51 and 4.34 eV on the two sides of (011). On (100) a finer mesh changes it by 0.02 eV. Where a face was relaxed in DFT, its error bar adds that to its last step's change in quadrature, and leaves out the slab's thickness and the functional. The faces are clean and in vacuum. Water, adsorbates or another termination add dipoles, which would move these levels. Spin–orbit coupling is left out.
